# Vibrations at the zone centre, in DFT: CsRbAgBrF2, polymorph F1

The nominal charges in CsRbAgBrF2 are Cs +1, Rb +1, Ag +1, Br -1 and F -1.

The state of this polymorph that was run is S1.

## The relaxed cell

Frequencies are curvatures of the energy at its minimum, and a low one moves a lot with a small error in the structure. So the cell and the atoms were relaxed again with the settings that give the forces: r²SCAN+rVV10 in our DFT code, with projector-augmented waves up to 500 eV and a mesh of 5×4×3 k-points through Γ. All the runs here are without spin polarisation or spin–orbit coupling. Our DFT code's steps follow, between which the energy can also shift slightly as the basis follows the cell. The aim was forces under 0.004 eV/Å and stresses under 0.01 GPa.

| Step | Energy above the lowest (meV/atom) | Largest force component (eV/Å) | Pressure (GPa) |
| --- | --- | --- | --- |
| 1 | 0.084 | 0.0274 | -0.105 |
| 2 | 0.032 | 0.0153 | 0.062 |
| 3 | 0.010 | 0.0086 | 0.007 |
| 4 | 0.006 | 0.0030 | -0.003 |
| 5 | 0.001 | 0.0034 | -0.004 |
| 6 | 0.000 | 0.0008 | 0.001 |
| 7 | 0.028 | 0.0008 | 0.001 |

The volume went from 24.914 to 24.823 Å³ per atom. The total energy at rest is -3496.5327 eV per atom, which compares only with runs of the same build and settings. The space group is Pmmn and the point group mmm. The gap on this mesh is 2.95 eV. The primitive cell that it returned, averaged over that symmetry, has these vectors, as rows in Å. They fix the Cartesian axes x, y and z of every tensor below:

```
 4.3515   0.0000   0.0000
 0.0000   6.5707   0.0000
 0.0000   0.0000  10.4181
```

These are also the axes a, b and c to which the modes' labels refer.

| Atom | Fractional coordinates in the primitive cell |
| --- | --- |
| F1 | 0.00000 0.75766 0.35315 |
| F2 | 0.00000 0.24234 0.35315 |
| F3 | 0.50000 0.25766 0.64685 |
| F4 | 0.50000 0.74234 0.64685 |
| Br1 | 0.00000 0.50000 0.94778 |
| Br2 | 0.50000 0.00000 0.05222 |
| Rb1 | 0.00000 0.50000 0.55798 |
| Rb2 | 0.50000 0.00000 0.44202 |
| Ag1 | 0.00000 0.00000 0.18804 |
| Ag2 | 0.50000 0.50000 0.81196 |
| Cs1 | 0.00000 0.00000 0.77419 |
| Cs2 | 0.50000 0.50000 0.22581 |

## Displaced cells and force constants

Each atom that symmetry doesn't relate to an earlier one was moved by 0.015 Å, in as many directions as its site's symmetry needs, and in both senses unless symmetry turns one into the other. That takes 12 cells, where there would be 72 without symmetry. Our DFT code returned these energies in eV (at zero smearing) and forces along x, y and z in eV/Å, with the shifts in Å:

```
at rest; energy -41958.392353
F1 0.00000 -0.00060 0.00046
F2 0.00000 0.00060 0.00046
F3 0.00000 -0.00060 -0.00046
F4 0.00000 0.00060 -0.00046
Br1 0.00000 0.00000 0.00078
Br2 0.00000 0.00000 -0.00078
Rb1 0.00000 0.00000 -0.00010
Rb2 0.00000 0.00000 0.00010
Ag1 0.00000 0.00000 0.00001
Ag2 0.00000 0.00000 -0.00001
Cs1 0.00000 0.00000 -0.00020
Cs2 0.00000 0.00000 0.00020

F1 moved by 0.00828 0.01251 0.00000; energy -41958.392044
F1 -0.01057 -0.04185 0.01952
F2 0.00014 0.01632 0.00269
F3 -0.00031 0.00212 -0.00004
F4 0.00045 -0.00188 -0.00069
Br1 0.00018 0.00002 0.00140
Br2 0.00269 0.00186 -0.00462
Rb1 0.00053 0.00494 -0.00569
Rb2 0.00609 0.00633 0.00198
Ag1 -0.00202 0.00976 -0.01579
Ag2 -0.00004 -0.00005 0.00039
Cs1 0.00004 -0.00003 0.00022
Cs2 0.00282 0.00244 0.00062

F1 moved by -0.00828 -0.01251 0.00000; energy -41958.392062
F1 0.01041 0.04011 -0.01810
F2 -0.00014 -0.01508 -0.00176
F3 0.00031 -0.00331 -0.00087
F4 -0.00046 0.00308 -0.00024
Br1 -0.00019 -0.00002 0.00016
Br2 -0.00260 -0.00187 0.00304
Rb1 -0.00049 -0.00513 0.00577
Rb2 -0.00553 -0.00594 -0.00153
Ag1 0.00177 -0.00921 0.01499
Ag2 0.00004 0.00004 -0.00041
Cs1 -0.00004 0.00004 -0.00062
Cs2 -0.00310 -0.00269 -0.00042

F1 moved by 0.00000 0.00000 0.01500; energy -41958.391985
F1 0.00000 0.02155 -0.04932
F2 0.00000 -0.00206 -0.01163
F3 0.00000 -0.00111 0.00396
F4 0.00000 0.00033 0.00636
Br1 0.00000 -0.00015 0.00450
Br2 0.00000 -0.00334 0.00655
Rb1 0.00000 -0.00630 0.01098
Rb2 0.00000 0.00030 0.00779
Ag1 0.00000 -0.01159 0.02462
Ag2 0.00000 0.00050 -0.00542
Cs1 0.00000 -0.00065 -0.00636
Cs2 0.00000 0.00251 0.00796

F1 moved by 0.00000 0.00000 -0.01500; energy -41958.391968
F1 0.00000 -0.02361 0.05097
F2 0.00000 0.00327 0.01256
F3 0.00000 -0.00011 -0.00490
F4 0.00000 0.00086 -0.00727
Br1 0.00000 0.00015 -0.00291
Br2 0.00000 0.00340 -0.00820
Rb1 0.00000 0.00572 -0.01050
Rb2 0.00000 -0.00020 -0.00754
Ag1 0.00000 0.01304 -0.02586
Ag2 0.00000 -0.00050 0.00538
Cs1 0.00000 0.00064 0.00594
Cs2 0.00000 -0.00266 -0.00765

Br1 moved by 0.00500 0.00754 0.01196; energy -41958.392005
F1 0.00011 0.00002 0.00335
F2 0.00011 0.00001 0.00350
F3 0.00158 0.00417 0.00710
F4 0.00158 -0.00194 0.00374
Br1 -0.02714 -0.00711 -0.04291
Br2 0.00129 0.00350 -0.00196
Rb1 0.00022 0.00026 -0.00320
Rb2 0.00001 -0.00011 -0.00286
Ag1 0.00000 -0.00001 -0.00089
Ag2 0.01998 -0.00240 0.02177
Cs1 0.00019 0.00391 0.00379
Cs2 0.00206 -0.00030 0.00859

Br1 moved by -0.00500 -0.00754 -0.01196; energy -41958.391982
F1 -0.00011 -0.00120 -0.00242
F2 -0.00011 0.00117 -0.00257
F3 -0.00161 -0.00540 -0.00805
F4 -0.00161 0.00313 -0.00463
Br1 0.02894 0.00703 0.04488
Br2 -0.00126 -0.00339 0.00039
Rb1 -0.00023 -0.00026 0.00291
Rb2 -0.00001 0.00011 0.00305
Ag1 0.00000 0.00001 0.00093
Ag2 -0.02192 0.00271 -0.02235
Cs1 -0.00018 -0.00417 -0.00428
Cs2 -0.00189 0.00025 -0.00785

Rb1 moved by 0.00500 0.00754 0.01196; energy -41958.391994
F1 0.00032 -0.00299 0.00596
F2 0.00034 0.00870 0.01152
F3 0.00348 0.00139 0.00555
F4 0.00369 0.00616 0.00587
Br1 0.00023 0.00026 -0.00224
Br2 0.00001 -0.00011 -0.00373
Rb1 -0.01106 -0.02124 -0.04163
Rb2 0.00100 0.00618 -0.00369
Ag1 0.00000 0.00138 0.00412
Ag2 0.00183 -0.00302 0.00842
Cs1 -0.00045 0.00468 0.00212
Cs2 0.00062 -0.00139 0.00772

Rb1 moved by -0.00500 -0.00754 -0.01196; energy -41958.391994
F1 -0.00029 0.00190 -0.00512
F2 -0.00027 -0.00836 -0.01168
F3 -0.00353 -0.00264 -0.00642
F4 -0.00332 -0.00460 -0.00661
Br1 -0.00022 -0.00026 0.00387
Br2 -0.00001 0.00011 0.00218
Rb1 0.01057 0.02168 0.04219
Rb2 -0.00101 -0.00626 0.00393
Ag1 0.00001 -0.00141 -0.00411
Ag2 -0.00171 0.00296 -0.00834
Cs1 0.00044 -0.00456 -0.00250
Cs2 -0.00065 0.00143 -0.00740

Ag1 moved by 0.00500 0.00754 0.01196; energy -41958.391851
F1 -0.00116 -0.00975 0.01437
F2 -0.00125 0.02209 0.02785
F3 -0.00002 -0.00100 -0.00502
F4 -0.00002 0.00095 -0.00451
Br1 0.00000 -0.00001 -0.00013
Br2 0.01998 -0.00247 0.02098
Rb1 -0.00001 0.00141 0.00402
Rb2 0.00183 -0.00303 0.00855
Ag1 -0.01990 -0.01357 -0.06739
Ag2 -0.00002 0.00008 0.00299
Cs1 -0.00003 -0.00009 0.00432
Cs2 0.00060 0.00540 -0.00603

Ag1 moved by -0.00500 -0.00754 -0.01196; energy -41958.391858
F1 0.00112 0.00824 -0.01350
F2 0.00104 -0.01883 -0.02481
F3 0.00002 -0.00019 0.00410
F4 0.00002 0.00024 0.00359
Br1 0.00000 0.00001 0.00168
Br2 -0.02192 0.00264 -0.02314
Rb1 0.00000 -0.00138 -0.00421
Rb2 -0.00170 0.00295 -0.00820
Ag1 0.02196 0.01169 0.06581
Ag2 0.00002 -0.00008 -0.00301
Cs1 0.00003 0.00009 -0.00473
Cs2 -0.00060 -0.00540 0.00643

Cs1 moved by 0.00500 0.00754 0.01196; energy -41958.392123
F1 0.00002 -0.00021 -0.00476
F2 0.00002 0.00017 -0.00412
F3 0.00177 0.00049 0.00446
F4 0.00166 0.00248 0.00696
Br1 0.00018 0.00417 0.00487
Br2 0.00207 -0.00029 0.00762
Rb1 -0.00044 0.00455 0.00220
Rb2 0.00062 -0.00139 0.00764
Ag1 -0.00004 -0.00010 0.00455
Ag2 0.00061 0.00540 -0.00626
Cs1 -0.00648 -0.01538 -0.02586
Cs2 0.00000 0.00010 0.00271

Cs1 moved by -0.00500 -0.00754 -0.01196; energy -41958.392127
F1 -0.00002 -0.00097 0.00569
F2 -0.00002 0.00102 0.00504
F3 -0.00180 -0.00160 -0.00539
F4 -0.00191 -0.00161 -0.00810
Br1 -0.00019 -0.00391 -0.00319
Br2 -0.00189 0.00025 -0.00882
Rb1 0.00045 -0.00468 -0.00242
Rb2 -0.00065 0.00143 -0.00748
Ag1 0.00003 0.00009 -0.00451
Ag2 -0.00060 -0.00539 0.00621
Cs1 0.00662 0.01549 0.02529
Cs2 0.00000 -0.00010 -0.00232
```

The force constants are Φ(iα, jβ) = −ΔF(jβ)/Δu(iα), with the forces at rest taken off. In the first cell the force on F1 changes by -0.04024 eV/Å along its shift, so its spring that way is 0.04024/0.015 = 2.682 eV/Å² from this one sense. The two senses are averaged, and symmetry supplies the other atoms.

An exact Φ is symmetric, and each row sums to zero over the atoms, since moving the whole crystal costs nothing. The raw one is asymmetric by 0.00019 eV/Å² in root mean square and 0.0017 at most, and its sums miss zero by up to 0.0022. Both faults were taken out. That repair, weighted by the masses and applied to a mode's eigenvector, measures the mode's noise, which is taken as no less than the root-mean-square asymmetry divided by the mode's mean mass, weighted by the squared displacements. For the lowest mode its size is 2.5e-05 eV/Å²/amu, which is worth 521.47 × √2.5e-05 = 2.6 cm⁻¹. A mode whose frequency is under its own noise can't be told from zero.

Each site's own block of Φ gives the springs that hold it when all other atoms stand still, and the frequencies at which it would rattle alone:

| Site | Atoms | Principal springs (eV/Å²) | Lone frequencies (cm⁻¹) |
| --- | --- | --- | --- |
| F1 | 4 | 1.27 1.80 4.82 | 135 161 263 |
| Br1 | 2 | 0.94 3.67 5.61 | 56 112 138 |
| Rb1 | 2 | 2.16 2.84 3.50 | 83 95 106 |
| Ag1 | 2 | 1.67 4.19 5.57 | 65 103 118 |
| Cs1 | 2 | 1.31 2.05 2.14 | 52 65 66 |

## The modes

Dividing Φ by the square roots of the two masses gives the dynamical matrix, whose eigenvalues are the squared frequencies. Three are the crystal's rigid translations, which leaves 33 optical modes. The matrix was first split by the point group's representations, so that each mode has a label however close two frequencies lie. By symmetry the optical modes are 6Ag + B1g + 5B2g + 6B3g, allowed in Raman spectra alone; 5B1u + 5B2u + 4B3u, allowed in infrared spectra alone; Au, allowed in neither.

For the highest mode the eigenvalue is 0.3493 eV/Å²/amu, and 521.47 × √0.3493 = 308.2 cm⁻¹. These are transverse frequencies, without the field of a long polar wave. The number of atoms that take part is the inverse of the sum of the squares of their shares of the kinetic energy.

| Mode | cm⁻¹ | THz | Symmetry | Allowed in | Atoms taking part | Kinetic energy and motion |
| --- | --- | --- | --- | --- | --- | --- |
| 1 | 35.1 | 1.05 | B3g | Raman | 4.2 | Ag 59%, Cs 35% |
| 2 | 35.4 | 1.06 | B2u | infrared | 3.5 | Br 70%, Ag 27% |
| 3 | 42.2 | 1.26 | B2g | Raman | 5.1 | Ag 55%, Br 27% |
| 4 | 46.8 | 1.40 | B2g | Raman | 3.2 | Cs 79% |
| 5 | 50.2 | 1.51 | B3g | Raman | 7.7 | Cs 31%, Ag 29%, Br 27% |
| 6 | 51.2 | 1.54 | B3u | infrared | 7.0 | Ag 41%, Cs 29%, Br 17% |
| 7 | 55.8 | 1.67 | Ag | Raman | 4.4 | Cs 63%, Ag 19%, Br 15% |
| 8 | 62.0 | 1.86 | B3u | infrared | 4.5 | Rb 54%, Cs 39% |
| 9 | 64.3 | 1.93 | B2u | infrared | 5.4 | Rb 47%, Ag 38% |
| 10 | 68.7 | 2.06 | Ag | Raman | 6.8 | Ag 36%, Cs 32%, Br 24% |
| 11 | 70.7 | 2.12 | B1u | infrared | 4.0 | Cs 67%, Ag 23% |
| 12 | 71.5 | 2.14 | B2g | Raman | 3.7 | Rb 73% |
| 13 | 73.1 | 2.19 | B3g | Raman | 3.9 | Br 69% |
| 14 | 75.7 | 2.27 | B2u | infrared | 4.0 | Cs 68%, Rb 17% |
| 15 | 98.2 | 2.94 | Ag | Raman | 2.2 | Rb 94% |
| 16 | 101.2 | 3.03 | B1u | infrared | 4.2 | Rb 56%, Br 40% |
| 17 | 105.9 | 3.17 | B3g | Raman | 6.7 | Rb 47%, F 27%, Cs 20% |
| 18 | 121.3 | 3.64 | B2u | infrared | 5.3 | F 85% |
| 19 | 126.9 | 3.80 | B3g | Raman | 6.2 | F 64%, Rb 34% |
| 20 | 130.6 | 3.91 | Au | silent | 4.0 | F 100% |
| 21 | 131.0 | 3.93 | Ag | Raman | 4.0 | Br 60%, Ag 37% |
| 22 | 139.2 | 4.17 | B1u | infrared | 5.5 | Ag 47%, Br 36% |
| 23 | 140.3 | 4.21 | B1g | Raman | 4.0 | F 100% |
| 24 | 140.8 | 4.22 | B3u | infrared | 8.2 | F 63%, Rb 17% |
| 25 | 141.1 | 4.23 | B2g | Raman | 7.4 | F 68%, Rb 16% |
| 26 | 170.5 | 5.11 | B3u | infrared | 5.3 | Br 53%, Ag 29%, F 16% |
| 27 | 172.8 | 5.18 | B2g | Raman | 4.8 | Br 58%, Ag 28% |
| 28 | 191.4 | 5.74 | B1u | infrared | 5.0 | F 88% |
| 29 | 203.0 | 6.09 | Ag | Raman | 4.3 | F 96% |
| 30 | 230.8 | 6.92 | B2u | infrared | 4.6 | F 93%; stretches Ag–F |
| 31 | 237.2 | 7.11 | B3g | Raman | 4.3 | F 96%; stretches Ag–F |
| 32 | 300.9 | 9.02 | B1u | infrared | 4.4 | F 95%; stretches Ag–F |
| 33 | 308.2 | 9.24 | Ag | Raman | 4.6 | F 93%; stretches Ag–F |

The eigenvectors of the lowest and highest modes follow, weighted by mass and of unit length, with one partner of any degenerate set:

| Atom | 35 cm⁻¹ (B3g) | 35 cm⁻¹ (B2u) | 42 cm⁻¹ (B2g) | 301 cm⁻¹ (B1u) | 308 cm⁻¹ (Ag) |
| --- | --- | --- | --- | --- | --- |
| F1 | 0.000 -0.101 0.012 | 0.000 -0.061 -0.004 | 0.010 0.000 0.000 | 0.000 -0.401 0.278 | 0.000 0.295 -0.382 |
| F2 | 0.000 -0.101 -0.012 | 0.000 -0.061 0.004 | 0.010 0.000 0.000 | 0.000 0.401 0.278 | 0.000 -0.295 -0.382 |
| F3 | 0.000 0.101 0.012 | 0.000 -0.061 0.004 | -0.010 0.000 0.000 | 0.000 0.401 0.278 | 0.000 0.295 0.382 |
| F4 | 0.000 0.101 -0.012 | 0.000 -0.061 -0.004 | -0.010 0.000 0.000 | 0.000 -0.401 0.278 | 0.000 -0.295 0.382 |
| Br1 | 0.000 0.096 0.000 | 0.000 0.593 0.000 | -0.370 0.000 0.000 | 0.000 0.000 -0.049 | 0.000 0.000 -0.022 |
| Br2 | 0.000 -0.096 0.000 | 0.000 0.593 0.000 | 0.370 0.000 0.000 | 0.000 0.000 -0.049 | 0.000 0.000 0.022 |
| Rb1 | 0.000 0.002 0.000 | 0.000 -0.091 0.000 | -0.141 0.000 0.000 | 0.000 0.000 -0.077 | 0.000 0.000 0.042 |
| Rb2 | 0.000 -0.002 0.000 | 0.000 -0.091 0.000 | 0.141 0.000 0.000 | 0.000 0.000 -0.077 | 0.000 0.000 -0.042 |
| Ag1 | 0.000 -0.544 0.000 | 0.000 -0.364 0.000 | 0.523 0.000 0.000 | 0.000 0.000 -0.126 | 0.000 0.000 0.173 |
| Ag2 | 0.000 0.544 0.000 | 0.000 -0.364 0.000 | -0.523 0.000 0.000 | 0.000 0.000 -0.126 | 0.000 0.000 -0.173 |
| Cs1 | 0.000 0.418 0.000 | 0.000 -0.013 0.000 | 0.264 0.000 0.000 | 0.000 0.000 0.003 | 0.000 0.000 -0.046 |
| Cs2 | 0.000 -0.418 0.000 | 0.000 -0.013 0.000 | -0.264 0.000 0.000 | 0.000 0.000 0.003 | 0.000 0.000 0.046 |

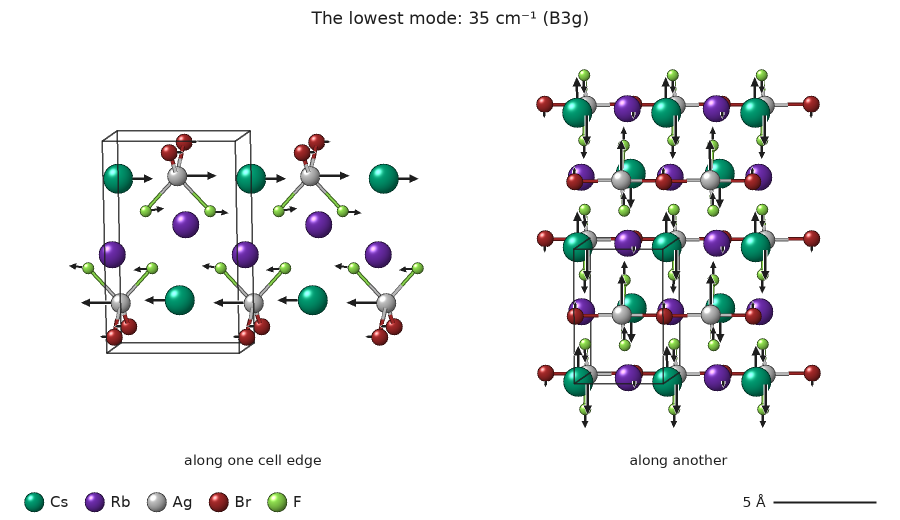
The lowest mode of polymorph F1 of CsRbAgBrF2, at 35 cm⁻¹ (B3g). Its kinetic energy and motion: Ag 59%, Cs 35%. The arrows give the atoms' displacements, much enlarged and seen along two edges of the cell. Those under 15% of the largest are left out.

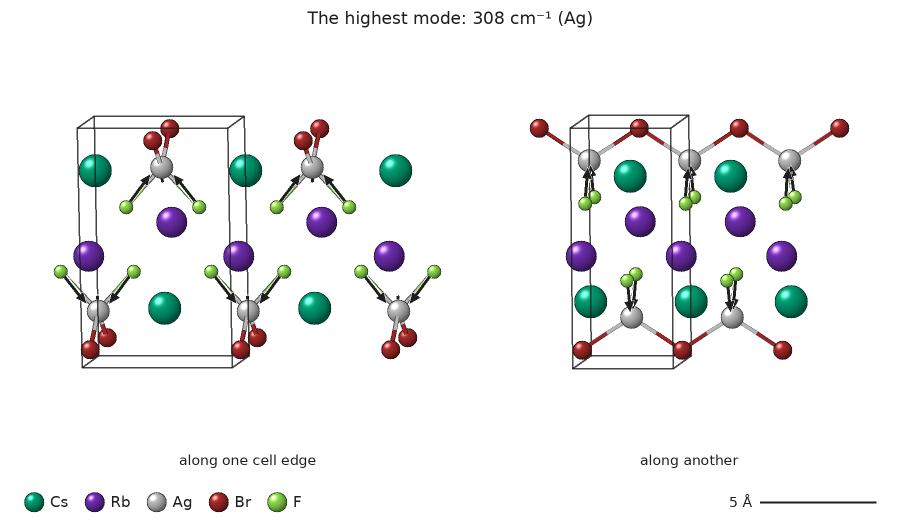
The highest mode of polymorph F1 of CsRbAgBrF2, at 308 cm⁻¹ (Ag). Its kinetic energy and motion: F 93%; stretches Ag–F. The arrows give the atoms' displacements, much enlarged and seen along two edges of the cell. Those under 15% of the largest are left out.

## Convergence and error bars

To test the settings, a mode was frozen in, by 0.03 Å for the atom that moves most, in both senses. The table has its normal coordinate Q in Å √amu, and the returned forces projected on it, in eV/(Å √amu). The frequency is 521.47 times the root of (F₋ − F₊)/2Q.

| Mode | k-mesh | Cutoff (eV) | Q | F₊ | F₋ | cm⁻¹ |
| --- | --- | --- | --- | --- | --- | --- |
| 141 cm⁻¹ (B3u) | 5×4×3 | 500 | 0.32964 | -0.024070 | 0.024070 | 140.91 |
| 141 cm⁻¹ (B3u) | 8×5×4 | 500 | 0.32964 | -0.024075 | 0.024075 | 140.93 |
| 141 cm⁻¹ (B3u) | 5×4×3 | 650 | 0.32964 | -0.024106 | 0.024106 | 141.02 |
| 308 cm⁻¹ (Ag) | 5×4×3 | 500 | 0.27094 | -0.099081 | 0.090747 | 308.64 |
| 308 cm⁻¹ (Ag) | 8×5×4 | 500 | 0.27094 | -0.099091 | 0.090734 | 308.64 |
| 308 cm⁻¹ (Ag) | 5×4×3 | 650 | 0.27094 | -0.098163 | 0.091441 | 308.46 |

So the mode at 141 cm⁻¹ (B3u) moves by 0.01 for the finer mesh, 0.10 for the higher cutoff, 0.14 for freezing the mode in place of single atoms and 0.01 for the noise in the force constants, which add in quadrature to ±0.2 cm⁻¹.

So the mode at 308 cm⁻¹ (Ag) moves by 0.00 for the finer mesh, 0.18 for the higher cutoff, 0.46 for freezing the mode in place of single atoms and 0.02 for the noise in the force constants, which add in quadrature to ±0.5 cm⁻¹.

The error bars are numerical, and rounded up. They leave out the functional's own error, which is usually the larger, and all effects of temperature.

## Against the learned potential

The search for structures calculated the same modes in its learned interatomic potential, which is neither PET-MAD nor PET-OMat, and returned the frequencies in the last column.

| Place | DFT (cm⁻¹) | Potential (cm⁻¹) |
| --- | --- | --- |
| 1 | 35 | 34 |
| 2 | 35 | 37 |
| 3 | 42 | 42 |
| 4 | 47 | 46 |
| 5 | 50 | 52 |
| 6 | 51 | 53 |
| 7 | 56 | 55 |
| 8 | 62 | 59 |
| 9 | 64 | 62 |
| 10 | 69 | 69 |
| 11 | 71 | 71 |
| 12 | 71 | 71 |
| 13 | 73 | 71 |
| 14 | 76 | 75 |
| 15 | 98 | 97 |
| 16 | 101 | 100 |
| 17 | 106 | 105 |
| 18 | 121 | 117 |
| 19 | 127 | 120 |
| 20 | 131 | 123 |
| 21 | 131 | 130 |
| 22 | 139 | 133 |
| 23 | 140 | 133 |
| 24 | 141 | 135 |
| 25 | 141 | 142 |
| 26 | 171 | 170 |
| 27 | 173 | 173 |
| 28 | 191 | 192 |
| 29 | 203 | 205 |
| 30 | 231 | 226 |
| 31 | 237 | 234 |
| 32 | 301 | 302 |
| 33 | 308 | 310 |

Paired in order of frequency, the learned potential's 33 optical modes differ from DFT's by 3 cm⁻¹ in root mean square, and by 8 at most. Above 100 cm⁻¹ the potential is 0.9% lower at the median. Its lowest is 34 cm⁻¹ and its highest 310. Each method is on its own relaxed cell.

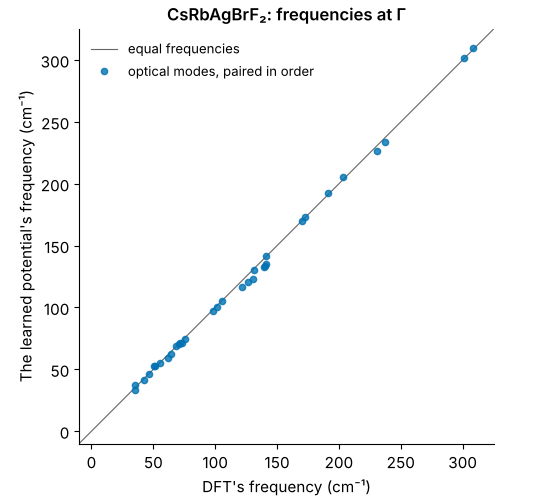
The optical frequencies at Γ of polymorph F1 of CsRbAgBrF2, in the learned potential against DFT, paired in order of frequency and not by symmetry. An imaginary frequency is drawn as negative.

```
Our DFT code, r²SCAN+rVV10, a relaxation of the cell and the atoms: 12 atoms (Pmmn at rest), 5×4×3 k-points, 500 eV, 54 s on 16 CPU threads (Intel(R) Xeon(R) Processor)
Our DFT code, r²SCAN+rVV10, the forces and stress at rest: 12 atoms (Pmmn at rest), 5×4×3 k-points, 500 eV, 17 s on 16 CPU threads (Intel(R) Xeon(R) Processor @ 2.30GHz)
Our DFT code, r²SCAN+rVV10, the forces of a displaced cell: 12 atoms (Pmmn at rest), 5×4×3 k-points, 500 eV, 24 s (median of 12 runs) on 16 CPU threads (Intel(R) Xeon(R) Processor @ 2.30GHz)
Our DFT code, r²SCAN+rVV10, the forces of a frozen mode: 12 atoms (Pmmn at rest), 5×4×3 k-points, 500 eV, 13 s (median of 2 runs) on 16 CPU threads (Intel(R) Xeon(R) Processor @ 2.30GHz)
Our DFT code, r²SCAN+rVV10, the forces of a frozen mode: 12 atoms (Pmmn at rest), 5×4×3 k-points, 500 eV, 11 s (median of 2 runs) on 16 CPU threads (Intel(R) Xeon(R) Processor)
Our DFT code, r²SCAN+rVV10, the forces of a frozen mode: 12 atoms (Pmmn at rest), 8×5×4 k-points, 500 eV, 15 s (median of 2 runs) on 16 CPU threads (Intel(R) Xeon(R) Processor)
Our DFT code, r²SCAN+rVV10, the forces of a frozen mode: 12 atoms (Pmmn at rest), 8×5×4 k-points, 500 eV, 16 s (median of 2 runs) on 16 CPU threads (Intel(R) Xeon(R) Processor @ 2.30GHz)
Our DFT code, r²SCAN+rVV10, the forces of a frozen mode: 12 atoms (Pmmn at rest), 5×4×3 k-points, 650 eV, 16 s (median of 2 runs) on 16 CPU threads (Intel(R) Xeon(R) Processor @ 2.30GHz)
Our DFT code, r²SCAN+rVV10, the forces of a frozen mode: 12 atoms (Pmmn at rest), 5×4×3 k-points, 650 eV, 13 s (median of 2 runs) on 16 CPU threads (Intel(R) Xeon(R) Processor)
```

## Limits

Only Γ was calculated, so these modes say nothing of distortions that enlarge the cell. They are harmonic, at 0 K.
